# The melt: density, structure, diffusion and viscosity: Fe2CN2O, polymorph S8

The nominal charges in Fe2CN2O are Fe +2, C +4, N -3 and O -2.

Classical molecular dynamics of the melt in a learned interatomic potential, with diffusion from mean squared displacements and viscosity from the Green–Kubo relation. A melt has no memory of a polymorph, so this holds for the composition. The box holds 384 atoms for 82 ps, so the melt cannot part into two liquids or lose a gas as a real one might, and diffusion in so small a box is somewhat too slow. The nuclei are classical, and the potential has no explicit electrons.

A box of 384 atoms was melted at 2080 K and drawn out into a cube. Copies were run at 1.05, 1.2 and 1.35 times 1780 K, from which a slab of polymorph S8 showed signs of melting beside its melt in the runs on the crystal. The melting point may lie well below that. Each settled for 12 ps and was measured for 20 ps at zero pressure, and then ran for 50 ps at its mean volume with a weak thermostat. The time step was 2 fs.

A run is left out if it swelled to over 2.5 times the volume of the crystal at rest, as when something boils off, or if its volume drifted steadily by over 6% from the first three tenths of the measured stretch to the last three. So is any run hotter than one that swelled.

| T (K) | Volume over the crystal's | Drift (%) | Kept |
| --- | --- | --- | --- |
| 1870 | 1.40 ± 0.02 | 2.0 | yes |
| 2140 | 1.45 ± 0.02 | -2.3 | yes |
| 2400 | 1.48 ± 0.02 | -1.5 | yes |

## Density and heat capacity

The enthalpy is measured from the crystal at rest, whose volume is 10.21 Å³ per atom. Errors are from five blocks, and are doubled, since a melt's blocks are correlated. The density is 1.66054 × 27.952/V, where 27.952 is the mean atomic mass.

| T set (K) | T found (K) | Enthalpy (meV/atom) | V (Å³/atom) | Density (g/cm³) |
| --- | --- | --- | --- | --- |
| 1870 | 1893 | 701.4 ± 6.6 | 14.30 ± 0.19 | 3.246 ± 0.044 |
| 2140 | 2134 | 783.1 ± 7.5 | 14.80 ± 0.19 | 3.137 ± 0.041 |
| 2400 | 2375 | 864.8 ± 17.1 | 15.09 ± 0.22 | 3.077 ± 0.044 |

A melt that is still settling, or boiling, shows a drift. These are successive tenths of each measured stretch, as the enthalpy and V.

| Tenth | 1870 K | 2140 K | 2400 K |
| --- | --- | --- | --- |
| 1 | 696.7, 14.38 | 798.7, 15.25 | 842.0, 15.05 |
| 2 | 703.3, 14.35 | 783.0, 14.88 | 845.0, 15.45 |
| 3 | 696.1, 14.03 | 769.6, 14.67 | 834.6, 15.00 |
| 4 | 683.6, 13.96 | 775.2, 14.86 | 861.5, 14.57 |
| 5 | 707.5, 14.44 | 790.6, 14.57 | 879.7, 15.36 |
| 6 | 697.7, 14.04 | 784.9, 15.33 | 861.5, 15.21 |
| 7 | 717.5, 14.19 | 792.7, 14.67 | 871.6, 15.38 |
| 8 | 692.5, 14.45 | 784.7, 14.35 | 872.0, 15.12 |
| 9 | 721.1, 14.61 | 773.4, 14.62 | 893.6, 14.92 |
| 10 | 698.1, 14.56 | 778.6, 14.79 | 886.8, 14.80 |

A straight line's slope is Σ (T − T̄) y / Σ (T − T̄)², with the temperatures found, and its error is from the points' errors or their scatter, whichever is larger. With y = ln V the expansion is 12.89/116162 = 111 ± 41 × 10⁻⁶/K, and with y the enthalpy the heat capacity is 39386/116162 = 0.3391 meV/K per atom, or 3.93 ± 0.44 k.

## Structure

g(r) is the density of one element's atoms at a distance r from another's, over their mean density. It was gathered in steps of 0.05 Å, and is printed in steps of 0.1 Å from the first that isn't empty.

At 1870 K:

| r (Å) | C–C | C–N | C–O | C–Fe | N–N | N–O | N–Fe | O–O | O–Fe | Fe–Fe |
| --- | --- | --- | --- | --- | --- | --- | --- | --- | --- | --- |
| 1.05 | 0 | 0.14 | 0 | 0 | 0 | 0 | 0 | 0 | 0 | 0 |
| 1.15 | 0 | 11.57 | 0 | 0 | 0 | 0 | 0 | 0 | 0 | 0 |
| 1.25 | 0 | 24.79 | 0 | 0 | 0 | 0 | 0 | 0 | 0 | 0 |
| 1.35 | 0 | 6.54 | 0 | 0 | 0 | 0 | 0 | 0 | 0 | 0 |
| 1.45 | 0 | 0.43 | 0 | 0 | 0 | 0 | 0 | 0 | 0 | 0 |
| 1.55 | 0 | 0.02 | 0 | 0 | 0 | 0 | 0 | 0 | 0.01 | 0 |
| 1.65 | 0 | 0 | 0 | 0 | 0 | 0 | 0.04 | 0 | 0.48 | 0 |
| 1.75 | 0 | 0 | 0 | 0.01 | 0 | 0 | 0.48 | 0 | 3.19 | 0 |
| 1.85 | 0 | 0 | 0 | 0.02 | 0 | 0 | 1.72 | 0 | 6.74 | 0 |
| 1.95 | 0 | 0 | 0 | 0.09 | 0 | 0 | 3.02 | 0 | 7.02 | 0 |
| 2.05 | 0 | 0 | 0 | 0.17 | 0 | 0 | 3.12 | 0 | 4.83 | 0 |
| 2.15 | 0 | 0 | 0.01 | 0.27 | 0 | 0 | 2.45 | 0 | 2.87 | 0.03 |
| 2.25 | 0 | 0.01 | 0.02 | 0.45 | 0.05 | 0.01 | 1.66 | 0.05 | 1.69 | 0.10 |
| 2.35 | 0.01 | 0.04 | 0.07 | 0.69 | 1.04 | 0.08 | 1.16 | 0.22 | 1.02 | 0.24 |
| 2.45 | 0.04 | 0.08 | 0.12 | 0.98 | 2.93 | 0.21 | 0.80 | 0.48 | 0.71 | 0.45 |
| 2.55 | 0.10 | 0.15 | 0.21 | 1.29 | 1.58 | 0.42 | 0.60 | 0.90 | 0.51 | 0.69 |
| 2.65 | 0.20 | 0.28 | 0.33 | 1.77 | 0.57 | 0.68 | 0.49 | 1.34 | 0.41 | 0.91 |
| 2.75 | 0.32 | 0.43 | 0.52 | 2.01 | 0.68 | 0.96 | 0.44 | 1.91 | 0.38 | 1.16 |
| 2.85 | 0.50 | 0.56 | 0.63 | 2.29 | 0.90 | 1.28 | 0.44 | 2.25 | 0.37 | 1.37 |
| 2.95 | 0.61 | 0.72 | 0.71 | 2.20 | 1.11 | 1.47 | 0.46 | 2.36 | 0.38 | 1.56 |
| 3.05 | 0.81 | 0.83 | 0.90 | 2.07 | 1.19 | 1.61 | 0.50 | 2.26 | 0.42 | 1.64 |
| 3.15 | 0.91 | 1.02 | 0.94 | 1.68 | 1.35 | 1.60 | 0.58 | 2.18 | 0.49 | 1.66 |
| 3.25 | 1.00 | 1.05 | 1.07 | 1.27 | 1.34 | 1.60 | 0.64 | 2.16 | 0.50 | 1.70 |
| 3.35 | 1.07 | 1.11 | 1.14 | 0.97 | 1.39 | 1.55 | 0.72 | 2.04 | 0.61 | 1.60 |
| 3.45 | 1.11 | 1.19 | 1.20 | 0.84 | 1.32 | 1.45 | 0.81 | 1.83 | 0.67 | 1.54 |
| 3.55 | 1.13 | 1.24 | 1.28 | 0.74 | 1.30 | 1.36 | 0.92 | 1.72 | 0.73 | 1.39 |
| 3.65 | 1.16 | 1.26 | 1.38 | 0.72 | 1.27 | 1.27 | 0.98 | 1.58 | 0.78 | 1.28 |
| 3.75 | 1.22 | 1.34 | 1.43 | 0.71 | 1.13 | 1.15 | 1.08 | 1.33 | 0.84 | 1.15 |
| 3.85 | 1.18 | 1.33 | 1.54 | 0.70 | 1.04 | 1.06 | 1.13 | 1.08 | 0.91 | 0.99 |
| 3.95 | 1.27 | 1.35 | 1.57 | 0.71 | 0.97 | 0.91 | 1.17 | 0.92 | 1.03 | 0.85 |
| 4.05 | 1.24 | 1.31 | 1.51 | 0.77 | 0.96 | 0.85 | 1.20 | 0.80 | 1.04 | 0.78 |
| 4.15 | 1.22 | 1.30 | 1.45 | 0.77 | 0.89 | 0.79 | 1.22 | 0.64 | 1.10 | 0.74 |
| 4.25 | 1.20 | 1.24 | 1.39 | 0.80 | 0.89 | 0.75 | 1.21 | 0.63 | 1.15 | 0.70 |
| 4.35 | 1.26 | 1.16 | 1.35 | 0.81 | 0.85 | 0.72 | 1.18 | 0.59 | 1.24 | 0.68 |
| 4.45 | 1.11 | 1.10 | 1.27 | 0.86 | 0.86 | 0.75 | 1.15 | 0.59 | 1.24 | 0.69 |
| 4.55 | 1.14 | 1.05 | 1.15 | 0.93 | 0.86 | 0.74 | 1.14 | 0.59 | 1.25 | 0.73 |
| 4.65 | 1.16 | 1.01 | 1.01 | 0.97 | 0.91 | 0.80 | 1.10 | 0.64 | 1.26 | 0.77 |
| 4.75 | 1.15 | 0.97 | 0.94 | 0.99 | 0.87 | 0.85 | 1.10 | 0.65 | 1.24 | 0.80 |
| 4.85 | 1.12 | 0.89 | 0.86 | 1.05 | 0.92 | 0.89 | 1.07 | 0.71 | 1.22 | 0.83 |
| 4.95 | 1.09 | 0.87 | 0.80 | 1.03 | 0.95 | 0.93 | 1.05 | 0.81 | 1.13 | 0.88 |
| 5.05 | 1.08 | 0.83 | 0.77 | 1.08 | 0.96 | 0.95 | 1.03 | 0.81 | 1.08 | 0.97 |
| 5.15 | 1.02 | 0.84 | 0.74 | 1.11 | 0.99 | 0.99 | 0.99 | 0.88 | 1.04 | 0.98 |
| 5.25 | 0.98 | 0.82 | 0.75 | 1.11 | 1.04 | 1.03 | 0.96 | 0.93 | 0.97 | 1.03 |
| 5.35 | 0.94 | 0.83 | 0.79 | 1.12 | 1.02 | 1.08 | 0.95 | 0.97 | 0.90 | 1.10 |
| 5.45 | 0.91 | 0.86 | 0.78 | 1.12 | 1.05 | 1.09 | 0.93 | 1.04 | 0.89 | 1.11 |
| 5.55 | 0.89 | 0.87 | 0.82 | 1.13 | 1.04 | 1.12 | 0.90 | 1.10 | 0.88 | 1.14 |
| 5.65 | 0.87 | 0.90 | 0.83 | 1.08 | 1.04 | 1.10 | 0.92 | 1.13 | 0.83 | 1.15 |
| 5.75 | 0.85 | 0.93 | 0.91 | 1.10 | 1.04 | 1.12 | 0.90 | 1.13 | 0.84 | 1.14 |
| 5.85 | 0.85 | 0.94 | 0.94 | 1.07 | 1.04 | 1.12 | 0.91 | 1.11 | 0.83 | 1.15 |
| 5.95 | 0.86 | 0.98 | 0.96 | 1.04 | 1.02 | 1.09 | 0.92 | 1.12 | 0.86 | 1.13 |

At 2140 K:

| r (Å) | C–C | C–N | C–O | C–Fe | N–N | N–O | N–Fe | O–O | O–Fe | Fe–Fe |
| --- | --- | --- | --- | --- | --- | --- | --- | --- | --- | --- |
| 1.05 | 0 | 0.19 | 0 | 0 | 0 | 0 | 0 | 0 | 0 | 0 |
| 1.15 | 0 | 12.00 | 0.01 | 0 | 0 | 0 | 0 | 0 | 0 | 0 |
| 1.25 | 0 | 25.15 | 0.04 | 0 | 0 | 0 | 0 | 0 | 0 | 0 |
| 1.35 | 0 | 6.55 | 0.04 | 0 | 0 | 0 | 0 | 0 | 0 | 0 |
| 1.45 | 0 | 0.62 | 0.02 | 0 | 0 | 0 | 0 | 0 | 0 | 0 |
| 1.55 | 0 | 0.04 | 0.01 | 0 | 0 | 0 | 0 | 0 | 0.03 | 0 |
| 1.65 | 0 | 0.01 | 0 | 0 | 0 | 0 | 0.07 | 0 | 0.76 | 0 |
| 1.75 | 0 | 0 | 0 | 0.01 | 0 | 0 | 0.65 | 0 | 3.63 | 0 |
| 1.85 | 0 | 0 | 0 | 0.05 | 0 | 0 | 1.96 | 0 | 6.78 | 0 |
| 1.95 | 0 | 0 | 0 | 0.12 | 0 | 0 | 2.98 | 0 | 6.61 | 0 |
| 2.05 | 0 | 0 | 0 | 0.22 | 0 | 0 | 2.96 | 0 | 4.59 | 0.01 |
| 2.15 | 0 | 0 | 0.01 | 0.30 | 0.01 | 0.01 | 2.33 | 0.02 | 2.90 | 0.05 |
| 2.25 | 0.01 | 0.02 | 0.04 | 0.52 | 0.08 | 0.04 | 1.69 | 0.09 | 1.67 | 0.13 |
| 2.35 | 0.02 | 0.03 | 0.10 | 0.75 | 1.12 | 0.11 | 1.16 | 0.28 | 1.04 | 0.30 |
| 2.45 | 0.06 | 0.09 | 0.14 | 1.06 | 2.88 | 0.25 | 0.82 | 0.55 | 0.74 | 0.51 |
| 2.55 | 0.13 | 0.15 | 0.24 | 1.36 | 1.62 | 0.46 | 0.64 | 0.90 | 0.55 | 0.74 |
| 2.65 | 0.21 | 0.28 | 0.38 | 1.71 | 0.65 | 0.69 | 0.54 | 1.41 | 0.44 | 0.94 |
| 2.75 | 0.32 | 0.41 | 0.49 | 1.98 | 0.66 | 0.97 | 0.48 | 1.91 | 0.41 | 1.20 |
| 2.85 | 0.39 | 0.57 | 0.63 | 2.13 | 0.80 | 1.29 | 0.49 | 2.17 | 0.40 | 1.32 |
| 2.95 | 0.59 | 0.71 | 0.78 | 2.16 | 1.04 | 1.45 | 0.48 | 2.18 | 0.43 | 1.44 |
| 3.05 | 0.72 | 0.81 | 0.88 | 1.99 | 1.22 | 1.55 | 0.53 | 2.35 | 0.44 | 1.62 |
| 3.15 | 0.83 | 0.91 | 0.94 | 1.67 | 1.28 | 1.61 | 0.60 | 2.03 | 0.48 | 1.64 |
| 3.25 | 0.86 | 0.98 | 1.02 | 1.29 | 1.29 | 1.59 | 0.66 | 2.17 | 0.54 | 1.61 |
| 3.35 | 0.97 | 1.07 | 1.14 | 1.01 | 1.33 | 1.54 | 0.75 | 1.99 | 0.59 | 1.56 |
| 3.45 | 1.07 | 1.11 | 1.24 | 0.87 | 1.28 | 1.45 | 0.83 | 1.85 | 0.64 | 1.52 |
| 3.55 | 0.99 | 1.18 | 1.33 | 0.76 | 1.25 | 1.35 | 0.90 | 1.65 | 0.72 | 1.43 |
| 3.65 | 1.17 | 1.26 | 1.42 | 0.77 | 1.16 | 1.26 | 0.97 | 1.48 | 0.79 | 1.27 |
| 3.75 | 1.10 | 1.25 | 1.56 | 0.72 | 1.12 | 1.17 | 1.04 | 1.33 | 0.86 | 1.13 |
| 3.85 | 1.18 | 1.29 | 1.46 | 0.72 | 1.07 | 1.05 | 1.11 | 1.04 | 0.90 | 1.01 |
| 3.95 | 1.26 | 1.31 | 1.51 | 0.73 | 1.00 | 0.97 | 1.16 | 0.91 | 0.98 | 0.92 |
| 4.05 | 1.21 | 1.30 | 1.50 | 0.76 | 0.94 | 0.91 | 1.17 | 0.80 | 1.02 | 0.80 |
| 4.15 | 1.25 | 1.28 | 1.44 | 0.80 | 0.92 | 0.83 | 1.22 | 0.71 | 1.10 | 0.73 |
| 4.25 | 1.19 | 1.23 | 1.40 | 0.78 | 0.89 | 0.81 | 1.20 | 0.63 | 1.18 | 0.70 |
| 4.35 | 1.23 | 1.18 | 1.32 | 0.85 | 0.91 | 0.77 | 1.19 | 0.58 | 1.21 | 0.71 |
| 4.45 | 1.16 | 1.12 | 1.25 | 0.87 | 0.84 | 0.76 | 1.15 | 0.59 | 1.23 | 0.73 |
| 4.55 | 1.23 | 1.06 | 1.09 | 0.90 | 0.85 | 0.80 | 1.12 | 0.61 | 1.24 | 0.74 |
| 4.65 | 1.19 | 1.02 | 1.07 | 0.96 | 0.90 | 0.82 | 1.11 | 0.66 | 1.25 | 0.77 |
| 4.75 | 1.17 | 0.97 | 0.93 | 0.98 | 0.90 | 0.85 | 1.08 | 0.67 | 1.21 | 0.80 |
| 4.85 | 1.12 | 0.93 | 0.91 | 1.02 | 0.92 | 0.88 | 1.08 | 0.70 | 1.16 | 0.85 |
| 4.95 | 1.12 | 0.88 | 0.82 | 1.04 | 0.95 | 0.94 | 1.05 | 0.75 | 1.13 | 0.90 |
| 5.05 | 1.09 | 0.87 | 0.79 | 1.07 | 0.96 | 0.97 | 1.02 | 0.82 | 1.08 | 0.97 |
| 5.15 | 1.03 | 0.85 | 0.80 | 1.09 | 0.99 | 0.99 | 1.00 | 0.87 | 1.02 | 0.97 |
| 5.25 | 0.99 | 0.85 | 0.77 | 1.10 | 1.01 | 1.02 | 0.97 | 0.91 | 0.97 | 1.02 |
| 5.35 | 1.00 | 0.85 | 0.80 | 1.14 | 1.03 | 1.06 | 0.96 | 0.98 | 0.92 | 1.07 |
| 5.45 | 0.94 | 0.88 | 0.79 | 1.12 | 1.04 | 1.09 | 0.93 | 1.05 | 0.90 | 1.12 |
| 5.55 | 0.93 | 0.91 | 0.82 | 1.13 | 1.05 | 1.08 | 0.92 | 1.04 | 0.88 | 1.13 |
| 5.65 | 0.91 | 0.91 | 0.86 | 1.12 | 1.04 | 1.11 | 0.92 | 1.10 | 0.88 | 1.12 |
| 5.75 | 0.89 | 0.90 | 0.90 | 1.08 | 1.03 | 1.08 | 0.92 | 1.07 | 0.86 | 1.12 |
| 5.85 | 0.84 | 0.95 | 0.94 | 1.08 | 1.05 | 1.12 | 0.90 | 1.12 | 0.86 | 1.14 |
| 5.95 | 0.87 | 0.97 | 0.96 | 1.01 | 1.03 | 1.09 | 0.93 | 1.12 | 0.87 | 1.11 |

At 2400 K:

| r (Å) | C–C | C–N | C–O | C–Fe | N–N | N–O | N–Fe | O–O | O–Fe | Fe–Fe |
| --- | --- | --- | --- | --- | --- | --- | --- | --- | --- | --- |
| 1.05 | 0 | 0.26 | 0.05 | 0 | 0.21 | 0 | 0 | 0 | 0 | 0 |
| 1.15 | 0 | 12.32 | 0.69 | 0 | 0.27 | 0 | 0 | 0 | 0 | 0 |
| 1.25 | 0 | 23.14 | 0.81 | 0 | 0 | 0 | 0 | 0 | 0 | 0 |
| 1.35 | 0 | 6.74 | 0.17 | 0 | 0 | 0 | 0 | 0 | 0 | 0 |
| 1.45 | 0 | 0.75 | 0.03 | 0 | 0 | 0 | 0 | 0 | 0 | 0 |
| 1.55 | 0 | 0.08 | 0 | 0 | 0 | 0 | 0.02 | 0 | 0.06 | 0 |
| 1.65 | 0 | 0 | 0 | 0.01 | 0 | 0 | 0.16 | 0 | 0.99 | 0 |
| 1.75 | 0 | 0 | 0 | 0.02 | 0 | 0 | 0.87 | 0 | 3.77 | 0 |
| 1.85 | 0 | 0 | 0 | 0.11 | 0 | 0 | 2.11 | 0 | 6.41 | 0 |
| 1.95 | 0 | 0 | 0 | 0.25 | 0 | 0 | 2.91 | 0 | 6.04 | 0 |
| 2.05 | 0 | 0 | 0.01 | 0.34 | 0 | 0 | 2.85 | 0 | 4.26 | 0.02 |
| 2.15 | 0.01 | 0.01 | 0.02 | 0.51 | 0.02 | 0.02 | 2.26 | 0.03 | 2.76 | 0.07 |
| 2.25 | 0.01 | 0.04 | 0.04 | 0.62 | 0.13 | 0.06 | 1.61 | 0.10 | 1.77 | 0.22 |
| 2.35 | 0.03 | 0.06 | 0.09 | 0.80 | 1.09 | 0.23 | 1.14 | 0.28 | 1.19 | 0.37 |
| 2.45 | 0.09 | 0.12 | 0.19 | 1.03 | 2.55 | 0.34 | 0.84 | 0.66 | 0.82 | 0.61 |
| 2.55 | 0.12 | 0.21 | 0.21 | 1.33 | 1.57 | 0.53 | 0.66 | 0.99 | 0.59 | 0.87 |
| 2.65 | 0.19 | 0.30 | 0.43 | 1.62 | 0.72 | 0.76 | 0.56 | 1.52 | 0.52 | 1.05 |
| 2.75 | 0.34 | 0.47 | 0.56 | 1.89 | 0.68 | 1.02 | 0.50 | 1.80 | 0.48 | 1.27 |
| 2.85 | 0.48 | 0.59 | 0.64 | 2.04 | 0.93 | 1.20 | 0.50 | 1.96 | 0.47 | 1.45 |
| 2.95 | 0.60 | 0.71 | 0.81 | 1.99 | 1.09 | 1.32 | 0.53 | 2.22 | 0.44 | 1.47 |
| 3.05 | 0.75 | 0.82 | 0.94 | 1.79 | 1.22 | 1.46 | 0.57 | 2.26 | 0.49 | 1.53 |
| 3.15 | 0.89 | 0.94 | 1.01 | 1.56 | 1.23 | 1.55 | 0.62 | 2.07 | 0.51 | 1.61 |
| 3.25 | 0.97 | 1.05 | 1.09 | 1.27 | 1.35 | 1.45 | 0.69 | 2.02 | 0.60 | 1.56 |
| 3.35 | 0.95 | 1.08 | 1.15 | 1.00 | 1.29 | 1.42 | 0.74 | 2.01 | 0.66 | 1.56 |
| 3.45 | 1.08 | 1.14 | 1.19 | 0.87 | 1.30 | 1.37 | 0.83 | 1.86 | 0.69 | 1.44 |
| 3.55 | 1.05 | 1.18 | 1.33 | 0.76 | 1.26 | 1.35 | 0.89 | 1.70 | 0.74 | 1.40 |
| 3.65 | 1.15 | 1.24 | 1.32 | 0.72 | 1.22 | 1.25 | 0.96 | 1.53 | 0.82 | 1.25 |
| 3.75 | 1.15 | 1.32 | 1.41 | 0.73 | 1.14 | 1.14 | 1.00 | 1.33 | 0.86 | 1.12 |
| 3.85 | 1.25 | 1.27 | 1.36 | 0.73 | 1.09 | 1.06 | 1.10 | 1.18 | 0.97 | 1.02 |
| 3.95 | 1.29 | 1.32 | 1.48 | 0.77 | 1.02 | 0.96 | 1.12 | 1.01 | 1.00 | 0.91 |
| 4.05 | 1.28 | 1.32 | 1.34 | 0.79 | 0.99 | 0.91 | 1.14 | 0.86 | 1.06 | 0.83 |
| 4.15 | 1.25 | 1.29 | 1.38 | 0.79 | 0.93 | 0.82 | 1.15 | 0.73 | 1.12 | 0.79 |
| 4.25 | 1.22 | 1.20 | 1.30 | 0.82 | 0.95 | 0.79 | 1.16 | 0.73 | 1.20 | 0.77 |
| 4.35 | 1.20 | 1.17 | 1.20 | 0.83 | 0.89 | 0.79 | 1.16 | 0.73 | 1.21 | 0.75 |
| 4.45 | 1.22 | 1.13 | 1.12 | 0.88 | 0.90 | 0.78 | 1.14 | 0.67 | 1.26 | 0.77 |
| 4.55 | 1.18 | 1.07 | 1.11 | 0.93 | 0.87 | 0.81 | 1.10 | 0.69 | 1.24 | 0.75 |
| 4.65 | 1.18 | 1.04 | 1.02 | 0.98 | 0.87 | 0.81 | 1.08 | 0.72 | 1.20 | 0.79 |
| 4.75 | 1.13 | 1.01 | 0.94 | 0.99 | 0.92 | 0.83 | 1.07 | 0.76 | 1.25 | 0.84 |
| 4.85 | 1.12 | 0.94 | 0.88 | 1.04 | 0.93 | 0.84 | 1.05 | 0.76 | 1.17 | 0.87 |
| 4.95 | 1.03 | 0.92 | 0.81 | 1.07 | 0.95 | 0.87 | 1.05 | 0.80 | 1.13 | 0.91 |
| 5.05 | 1.09 | 0.90 | 0.83 | 1.05 | 1.00 | 0.94 | 1.01 | 0.88 | 1.08 | 0.93 |
| 5.15 | 1.04 | 0.87 | 0.75 | 1.05 | 1.02 | 0.98 | 1.01 | 0.87 | 1.04 | 1.00 |
| 5.25 | 1.01 | 0.87 | 0.79 | 1.10 | 1.03 | 1.00 | 0.98 | 1.00 | 1.02 | 1.00 |
| 5.35 | 1.04 | 0.89 | 0.78 | 1.10 | 1.04 | 1.00 | 0.95 | 1.06 | 0.97 | 1.06 |
| 5.45 | 0.93 | 0.90 | 0.82 | 1.11 | 1.03 | 1.04 | 0.96 | 1.07 | 0.95 | 1.07 |
| 5.55 | 0.92 | 0.90 | 0.84 | 1.06 | 1.03 | 1.06 | 0.93 | 1.10 | 0.89 | 1.09 |
| 5.65 | 0.89 | 0.93 | 0.88 | 1.08 | 1.05 | 1.07 | 0.94 | 1.11 | 0.89 | 1.13 |
| 5.75 | 0.88 | 0.94 | 0.90 | 1.07 | 1.05 | 1.07 | 0.92 | 1.13 | 0.87 | 1.12 |
| 5.85 | 0.89 | 0.95 | 0.93 | 1.03 | 1.03 | 1.07 | 0.92 | 1.18 | 0.87 | 1.13 |
| 5.95 | 0.88 | 0.97 | 0.93 | 1.01 | 1.01 | 1.06 | 0.94 | 1.15 | 0.87 | 1.11 |

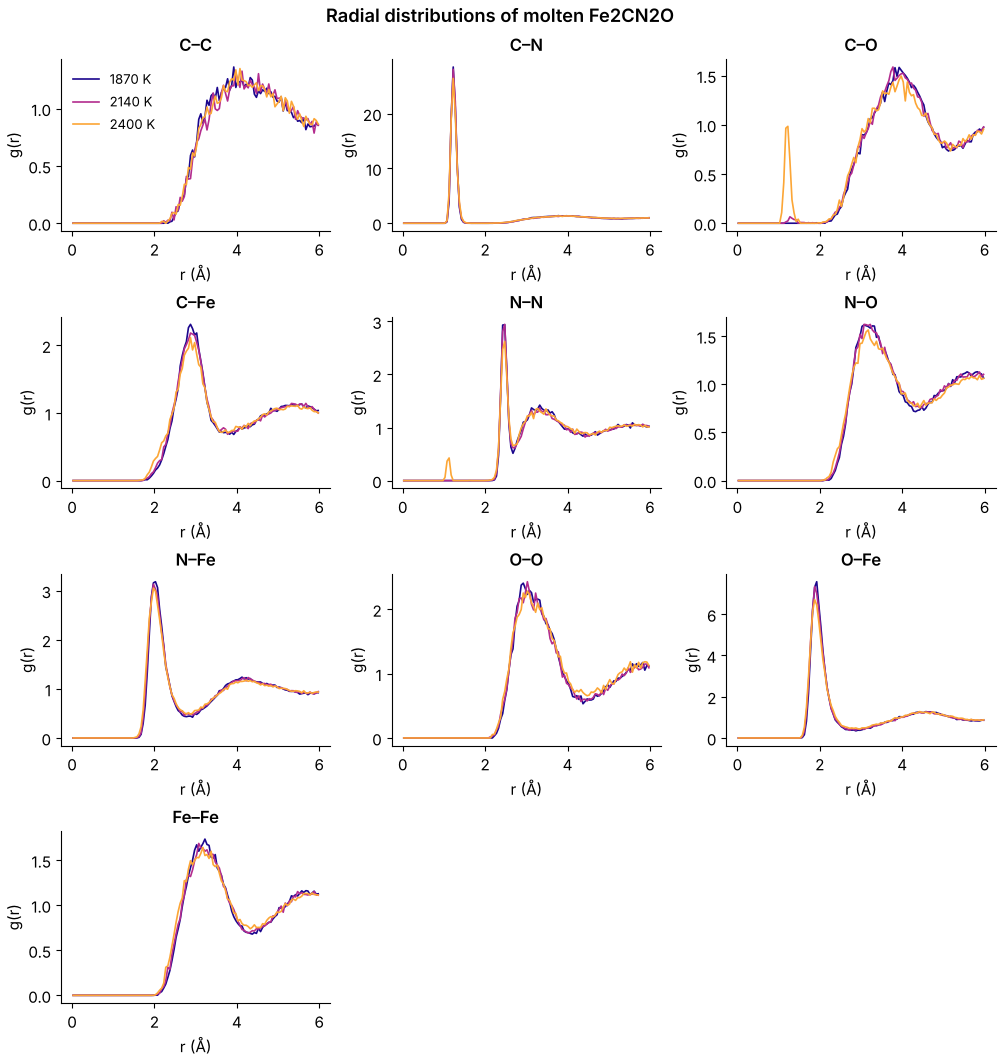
The radial distribution of each pair of elements in molten Fe2CN2O, at 1870, 2140 and 2400 K.

The number of neighbours is the integral of 4πr²ρ g(r) out to the minimum after the first peak, on the finer steps. A peak under 0.8 doesn't count, and a pair is left out unless g(r), smoothed, then falls to under 1 and under 0.6 of the peak within the range gathered.

| T (K) | Pair | Peak (Å) | Height | Minimum (Å) | Of the second round the first | Of the first round the second |
| --- | --- | --- | --- | --- | --- | --- |
| 1870 | C–N | 1.23 | 28.5 | 1.95 | 1.96 | 0.98 |
| 2140 | C–N | 1.23 | 28.1 | 1.80 | 1.95 | 0.97 |
| 2400 | C–N | 1.23 | 26.4 | 1.90 | 1.85 | 0.93 |
| 1870 | C–O | 3.93 | 1.6 | 5.20 | 6.58 | 6.58 |
| 2140 | C–O | 3.78 | 1.6 | 5.25 | 6.58 | 6.58 |
| 2400 | C–O | 3.98 | 1.5 | 5.20 | 6.13 | 6.13 |
| 1870 | C–Fe | 2.88 | 2.3 | 3.85 | 5.64 | 2.82 |
| 2140 | C–Fe | 2.88 | 2.2 | 3.85 | 5.48 | 2.74 |
| 2400 | C–Fe | 2.88 | 2.1 | 3.80 | 5.09 | 2.55 |
| 1870 | N–N | 2.48 | 2.9 | 2.75 | 1.18 | 1.18 |
| 2140 | N–N | 2.48 | 2.9 | 2.75 | 1.17 | 1.17 |
| 2400 | N–N | 2.48 | 2.6 | 2.75 | 1.12 | 1.12 |
| 1870 | N–O | 3.08 | 1.6 | 4.35 | 3.66 | 7.32 |
| 2140 | N–O | 3.08 | 1.6 | 4.45 | 3.81 | 7.62 |
| 2400 | N–O | 3.18 | 1.6 | 4.40 | 3.56 | 7.12 |
| 1870 | N–Fe | 2.02 | 3.2 | 2.85 | 2.21 | 2.21 |
| 2140 | N–Fe | 1.98 | 3.1 | 2.85 | 2.18 | 2.18 |
| 2400 | N–Fe | 1.98 | 3.1 | 2.85 | 2.15 | 2.15 |
| 1870 | O–O | 2.93 | 2.4 | 4.45 | 4.79 | 4.79 |
| 2140 | O–O | 3.03 | 2.4 | 4.45 | 4.59 | 4.59 |
| 2400 | O–O | 3.03 | 2.3 | 4.50 | 4.72 | 4.72 |
| 1870 | O–Fe | 1.93 | 7.6 | 2.90 | 3.66 | 1.83 |
| 2140 | O–Fe | 1.88 | 7.3 | 2.80 | 3.47 | 1.74 |
| 2400 | O–Fe | 1.88 | 6.7 | 2.95 | 3.53 | 1.77 |
| 1870 | Fe–Fe | 3.23 | 1.7 | 4.40 | 7.76 | 7.76 |
| 2140 | Fe–Fe | 3.08 | 1.7 | 4.30 | 7.13 | 7.13 |
| 2400 | Fe–Fe | 3.18 | 1.6 | 4.35 | 7.31 | 7.31 |

The same integral, out to about a covalent bond's length, shows bonds between elements that were given negative nominal charges, which those charges don't allow for. The crystal's are counted for as many atoms. All runs began from one melt, so any beyond the crystal's may have formed while that was made.

| T (K) | Pair | Within (Å) | Bonds in the box |
| --- | --- | --- | --- |
| crystal at rest | N–N | 1.60 | 0.0 |
| 2400 | N–N | 1.60 | 1.0 |

## Diffusion

The mean squared displacement of C, in Å²:

| Time (ps) | 1870 K | 2140 K | 2400 K |
| --- | --- | --- | --- |
| 0.1 | 0.49 | 0.58 | 0.72 |
| 0.2 | 0.87 | 1.08 | 1.37 |
| 0.3 | 1.16 | 1.48 | 1.91 |
| 0.4 | 1.42 | 1.85 | 2.42 |
| 0.7 | 2.11 | 2.86 | 3.84 |
| 1.2 | 3.15 | 4.42 | 6.07 |
| 1.9 | 4.58 | 6.52 | 9.14 |
| 3.1 | 7.05 | 10.10 | 14.25 |
| 5.0 | 11.12 | 15.98 | 22.44 |
| 7.5 | 16.64 | 23.06 | 33.18 |
| 10.0 | 22.61 | 30.39 | 44.06 |
| 12.5 | 28.10 | 37.38 | 54.31 |
| 15.0 | 33.47 | 43.36 | 64.88 |
| 17.5 | 38.22 | 49.19 | 74.38 |
| 20.0 | 42.71 | 55.65 | 85.09 |

The mean squared displacement of N, in Å²:

| Time (ps) | 1870 K | 2140 K | 2400 K |
| --- | --- | --- | --- |
| 0.1 | 0.76 | 0.90 | 1.07 |
| 0.2 | 1.26 | 1.54 | 1.88 |
| 0.3 | 1.67 | 2.09 | 2.59 |
| 0.4 | 2.03 | 2.58 | 3.22 |
| 0.7 | 2.96 | 3.90 | 4.95 |
| 1.2 | 4.33 | 5.86 | 7.54 |
| 1.9 | 6.13 | 8.34 | 10.94 |
| 3.1 | 9.05 | 12.34 | 16.30 |
| 5.0 | 13.49 | 18.56 | 24.38 |
| 7.5 | 19.23 | 25.68 | 34.79 |
| 10.0 | 25.27 | 32.88 | 45.07 |
| 12.5 | 30.73 | 39.71 | 55.01 |
| 15.0 | 35.96 | 45.71 | 65.53 |
| 17.5 | 40.53 | 51.61 | 75.27 |
| 20.0 | 44.85 | 58.00 | 86.24 |

The mean squared displacement of O, in Å²:

| Time (ps) | 1870 K | 2140 K | 2400 K |
| --- | --- | --- | --- |
| 0.1 | 0.56 | 0.68 | 0.82 |
| 0.2 | 0.96 | 1.21 | 1.49 |
| 0.3 | 1.30 | 1.69 | 2.10 |
| 0.4 | 1.61 | 2.14 | 2.67 |
| 0.7 | 2.43 | 3.39 | 4.26 |
| 1.2 | 3.66 | 5.44 | 6.78 |
| 1.9 | 5.37 | 8.23 | 10.29 |
| 3.1 | 8.08 | 13.02 | 16.18 |
| 5.0 | 12.49 | 20.76 | 25.36 |
| 7.5 | 18.36 | 30.98 | 37.06 |
| 10.0 | 24.36 | 41.59 | 48.77 |
| 12.5 | 30.39 | 52.37 | 59.66 |
| 15.0 | 36.28 | 63.11 | 70.61 |
| 17.5 | 41.63 | 72.88 | 81.38 |
| 20.0 | 46.53 | 82.02 | 93.10 |

The mean squared displacement of Fe, in Å²:

| Time (ps) | 1870 K | 2140 K | 2400 K |
| --- | --- | --- | --- |
| 0.1 | 0.48 | 0.55 | 0.63 |
| 0.2 | 1.04 | 1.25 | 1.46 |
| 0.3 | 1.47 | 1.83 | 2.19 |
| 0.4 | 1.85 | 2.37 | 2.86 |
| 0.7 | 2.87 | 3.87 | 4.77 |
| 1.2 | 4.45 | 6.31 | 7.73 |
| 1.9 | 6.59 | 9.64 | 11.74 |
| 3.1 | 10.29 | 15.37 | 18.40 |
| 5.0 | 16.31 | 24.60 | 28.82 |
| 7.5 | 24.43 | 37.28 | 42.63 |
| 10.0 | 32.39 | 49.54 | 56.17 |
| 12.5 | 39.79 | 61.64 | 69.90 |
| 15.0 | 46.90 | 73.64 | 82.95 |
| 17.5 | 54.21 | 86.55 | 97.52 |
| 20.0 | 61.03 | 99.62 | 111.46 |

D is a sixth of the slope between a tenth and four tenths of the run, with an error from resampling the atoms. The table has it in 10⁻⁵ cm²/s, which is a tenth of an Å²/ps.

| Element | 1870 K | 2140 K | 2400 K |
| --- | --- | --- | --- |
| C | 3.54 ± 0.31 | 4.39 ± 0.30 | 6.93 ± 0.63 |
| N | 3.51 ± 0.21 | 4.36 ± 0.19 | 6.83 ± 0.39 |
| O | 3.82 ± 0.28 | 6.88 ± 0.46 | 7.47 ± 0.65 |
| Fe | 4.96 ± 0.27 | 8.28 ± 0.46 | 9.15 ± 0.44 |

## Viscosity

The viscosity is V/kT times the integral of a shear stress's correlation with itself. Five independent shear stresses were followed, each in two halves of the run, and the error is the standard error of those ten. The table has the integral in mPa s against its upper limit.

| Limit (ps) | 1870 K | 2140 K | 2400 K |
| --- | --- | --- | --- |
| 0.2 | 1.70 ± 0.13 | 1.55 ± 0.09 | 1.32 ± 0.09 |
| 0.4 | 2.18 ± 0.26 | 1.92 ± 0.15 | 1.53 ± 0.12 |
| 0.6 | 2.42 ± 0.33 | 2.13 ± 0.21 | 1.60 ± 0.13 |
| 0.8 | 2.47 ± 0.40 | 2.27 ± 0.31 | 1.68 ± 0.13 |
| 1.0 | 2.42 ± 0.46 | 2.37 ± 0.35 | 1.71 ± 0.12 |
| 1.2 | 2.33 ± 0.53 | 2.37 ± 0.40 | 1.76 ± 0.11 |
| 1.4 | 2.38 ± 0.63 | 2.40 ± 0.41 | 1.83 ± 0.12 |
| 1.6 | 2.38 ± 0.67 | 2.47 ± 0.46 | 1.92 ± 0.15 |
| 1.8 | 2.49 ± 0.70 | 2.51 ± 0.49 | 2.04 ± 0.17 |
| 2.0 | 2.60 ± 0.72 | 2.62 ± 0.51 | 2.19 ± 0.19 |
| 2.2 | 2.59 ± 0.75 | 2.72 ± 0.57 | 2.22 ± 0.20 |
| 2.4 | 2.57 ± 0.79 | 2.76 ± 0.62 | 2.11 ± 0.23 |
| 2.6 | 2.66 ± 0.84 | 2.90 ± 0.68 | 2.05 ± 0.26 |
| 2.8 | 2.68 ± 0.92 | 3.07 ± 0.69 | 1.95 ± 0.28 |
| 3.0 | 2.71 ± 0.99 | 3.13 ± 0.72 | 2.02 ± 0.29 |
| 3.2 | 2.75 ± 1.01 | 3.22 ± 0.75 | 2.07 ± 0.32 |
| 3.4 | 2.73 ± 1.05 | 3.25 ± 0.75 | 2.08 ± 0.36 |
| 3.6 | 2.73 ± 1.05 | 3.38 ± 0.77 | 2.27 ± 0.36 |
| 3.8 | 2.75 ± 1.04 | 3.40 ± 0.77 | 2.27 ± 0.37 |
| 4.0 | 2.75 ± 1.04 | 3.36 ± 0.82 | 2.25 ± 0.40 |

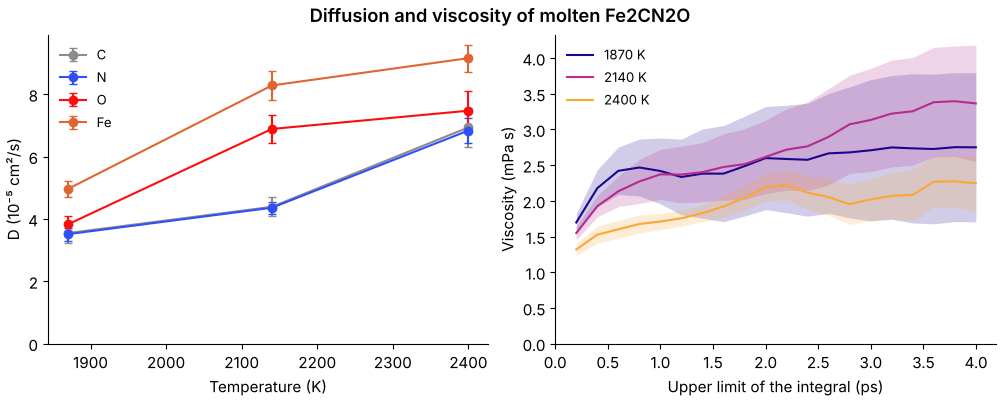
Each element's diffusion coefficient in molten Fe2CN2O against temperature (left), and the Green–Kubo integral of its shear stress with its standard error (right). Its noise grows with the limit, so a viscosity is read from the first stretch that rises by under 15%, if there is one, and leaves out any later drift.

Noise grows with the limit, so the value taken is the mean over the first stretch, from 0.6, 1, 1.4 or 2 ps to twice that, in which the integral rises by under 15%. Half that stretch's change is added to its error in quadrature. Failing such a stretch the last is used, and gives only a lower limit if the rise is larger than the error. At 1870 K it is 2.41 ± 0.43 mPa s, from 0.6 to 1.2 ps. At 2140 K it is 2.29 ± 0.34 mPa s, from 0.6 to 1.2 ps. At 2400 K it is 1.69 ± 0.14 mPa s, from 0.6 to 1.2 ps.

In the runs of the melt the potential warned, for 100% of the configurations, that its answers are less reliable.
